# Bound pairs of defects: Cs15Na3Nb2V2AsPO24, polymorph F2

The nominal charges in Cs15Na3Nb2V2AsPO24 are Cs +1, Na +1, Nb +5, V +5, As +5, P +5 and O -2.

Defects of opposite charge attract, and two antisites that undo each other can sit side by side. So the cheapest neutral exchanges or pairs of vacancies were put in one cell and relaxed, the first on its chosen site and the second on the nearest site of its kind. A vacancy near its own interstitial wasn't tried. Such a pair may heal, but where it doesn't it can be much cheaper than the two apart. Such a cell is neutral, but its dipole still meets its images. That is taken away as for two point charges, of the size that the two have when apart, in the static permittivity, and half of it joins the error bar, taken at their nominal charges if those are larger.

The supercell of 96 atoms, the settings of VASP's r²SCAN+rVV10, the formation energy and the crystal's chemical potentials are those of the native point defects. There the perfect cell's energy was −1454.6999 eV, and HSE06's band edges gave E_v = −0.199 eV and a gap of 5.28 eV.

## The As-on-V antisite with the V-on-As antisite

The two sites are 6.10 Å apart in the perfect crystal. VASP printed this energy after each step of the relaxation, in eV, and then these last iterations.

```
   1 F= -.14544925E+04 E0= -.14544925E+04  d E =-.657897E-23
   1 F= -.14543291E+04 E0= -.14543291E+04  d E =-.145433E+04
   2 F= -.14546534E+04 E0= -.14546534E+04  d E =-.145465E+04
   3 F= -.14546279E+04 E0= -.14546279E+04  d E =-.145463E+04
   4 F= -.14546828E+04 E0= -.14546828E+04  d E =-.145468E+04
   5 F= -.14546671E+04 E0= -.14546671E+04  d E =-.145467E+04
   6 F= -.14546883E+04 E0= -.14546883E+04  d E =-.145469E+04
   7 F= -.14546809E+04 E0= -.14546809E+04  d E =-.145468E+04
   8 F= -.14546898E+04 E0= -.14546898E+04  d E =-.145469E+04
   9 F= -.14546874E+04 E0= -.14546874E+04  d E =-.145469E+04
  10 F= -.14546905E+04 E0= -.14546905E+04  d E =-.145469E+04
  11 F= -.14546887E+04 E0= -.14546887E+04  d E =-.145469E+04
  12 F= -.14546904E+04 E0= -.14546904E+04  d E =-.145469E+04
  13 F= -.14546893E+04 E0= -.14546893E+04  d E =-.145469E+04
   1 F= -.14546908E+04 E0= -.14546908E+04  d E =-.344639E-20

       N       E                     dE             d eps       ncg     rms          rms(c)
...
DAV:   3    -0.145470818813E+04    0.45347E-01   -0.13408E-01  1000   0.925E-01    0.638E-01
DAV:   4    -0.145469440591E+04    0.13782E-01   -0.92258E-02  1088   0.770E-01    0.434E-01
DAV:   5    -0.145469267115E+04    0.17348E-02   -0.22300E-02   944   0.335E-01    0.233E-01
DAV:   6    -0.145469146088E+04    0.12103E-02   -0.58458E-03   912   0.193E-01    0.125E-01
DAV:   7    -0.145469095563E+04    0.50525E-03   -0.14356E-03   744   0.116E-01    0.817E-02
DAV:   8    -0.145469083681E+04    0.11882E-03   -0.10496E-03   648   0.849E-02
   1 F= -.14546908E+04 E0= -.14546908E+04  d E =-.344639E-20

  free  energy   TOTEN  =     -1454.69083681 eV
  energy  without entropy=    -1454.69083681  energy(sigma->0) =    -1454.69083681
```

With the other k-point the same atoms gave this.

```
   1 F= -.14547060E+04 E0= -.14547060E+04  d E =-.219966E-36
```

Among the native defects, the two relaxed states gave these values.

| State | E_defect − E_perfect (eV) | Far atoms' constant (V) | E_corr (eV) | E_f against the pure elements, at E_F = 0 (eV) |
|---|---|---|---|---|
| As-on-V antisite at 0 | 3.027 | 0.000 | 0.000 | 3.81 |
| V-on-As antisite at 0 | −3.018 | 0.000 | 0.000 | −3.80 |

The pair's cell lies −1454.6908 − (−1454.6999) = 0.009 eV from the perfect one, and its largest force ended at 0.045 eV/Å. The relaxation and the second sampling of k took 29 min of wall time on 16 CPU cores. Far apart the two are cheapest at charges 0 and 0, where they cost (3.027) + (0.000) + (−3.018) + (0.000) = 0.009 eV, counting each one's difference and its correction. Their binding energy is 0.009 − (0.009) = 0.00 ± 0.01 eV, where a positive value means that they attract. The error bar covers the k-points, the corrections and the three relaxations, and leaves out strain between images and the functional. An exchange adds and removes nothing, so the pair costs 0.01 eV under any conditions.

## The Nb-on-V antisite with the V-on-Nb antisite

The two sites are 5.95 Å apart in the perfect crystal. VASP printed this energy after each step of the relaxation, in eV, and then these last iterations.

```
   1 F= -.14509791E+04 E0= -.14509791E+04  d E =-.505982E-57
   1 F= -.14542985E+04 E0= -.14542985E+04  d E =-.145430E+04
   2 F= -.14545535E+04 E0= -.14545535E+04  d E =-.145455E+04
   3 F= -.14543814E+04 E0= -.14543814E+04  d E =-.145438E+04
   4 F= -.14546215E+04 E0= -.14546215E+04  d E =-.145462E+04
   5 F= -.14546028E+04 E0= -.14546028E+04  d E =-.145460E+04
   6 F= -.14546408E+04 E0= -.14546408E+04  d E =-.145464E+04
   7 F= -.14546221E+04 E0= -.14546221E+04  d E =-.145462E+04
   8 F= -.14546475E+04 E0= -.14546475E+04  d E =-.145465E+04
   9 F= -.14546375E+04 E0= -.14546375E+04  d E =-.145464E+04
  10 F= -.14546492E+04 E0= -.14546492E+04  d E =-.145465E+04
  11 F= -.14546457E+04 E0= -.14546457E+04  d E =-.145465E+04
  12 F= -.14546496E+04 E0= -.14546496E+04  d E =-.145465E+04
  13 F= -.14546476E+04 E0= -.14546476E+04  d E =-.145465E+04
  14 F= -.14546498E+04 E0= -.14546498E+04  d E =-.145465E+04
  15 F= -.14546479E+04 E0= -.14546479E+04  d E =-.145465E+04
   1 F= -.14546500E+04 E0= -.14546500E+04  d E =-.200258E-18

       N       E                     dE             d eps       ncg     rms          rms(c)
...
DAV:   3    -0.145466139550E+04    0.60719E-01   -0.20755E-01   928   0.117E+00    0.713E-01
DAV:   4    -0.145465518465E+04    0.62109E-02   -0.10970E-01  1120   0.746E-01    0.511E-01
DAV:   5    -0.145465246444E+04    0.27202E-02   -0.20328E-02   976   0.330E-01    0.307E-01
DAV:   6    -0.145465084973E+04    0.16147E-02   -0.93536E-03   840   0.229E-01    0.178E-01
DAV:   7    -0.145465016699E+04    0.68274E-03   -0.40393E-03   896   0.177E-01    0.130E-01
DAV:   8    -0.145465000269E+04    0.16430E-03   -0.15901E-03   800   0.107E-01
   1 F= -.14546500E+04 E0= -.14546500E+04  d E =-.200258E-18

  free  energy   TOTEN  =     -1454.65000269 eV
  energy  without entropy=    -1454.65000269  energy(sigma->0) =    -1454.65000269
```

With the other k-point the same atoms gave this.

```
   1 F= -.14546648E+04 E0= -.14546648E+04  d E =-.293262E-23
```

Among the native defects, the two relaxed states gave these values.

| State | E_defect − E_perfect (eV) | Far atoms' constant (V) | E_corr (eV) | E_f against the pure elements, at E_F = 0 (eV) |
|---|---|---|---|---|
| Nb-on-V antisite at 0 | −10.410 | 0.000 | 0.000 | 0.31 |
| V-on-Nb antisite at 0 | 10.430 | 0.000 | 0.000 | −0.29 |

The pair's cell lies −1454.6500 − (−1454.6999) = 0.050 eV from the perfect one, and its largest force ended at 0.070 eV/Å. The relaxation and the second sampling of k took 19 min of wall time on 16 CPU cores. Far apart the two are cheapest at charges 0 and 0, where they cost (−10.410) + (0.000) + (10.430) + (0.000) = 0.021 eV, counting each one's difference and its correction. Their binding energy is 0.021 − (0.050) = −0.03 ± 0.01 eV, where a positive value means that they attract. The error bar covers the k-points, the corrections and the three relaxations, and leaves out strain between images and the functional. An exchange adds and removes nothing, so the pair costs 0.05 eV under any conditions.

## The As-on-P antisite with the P-on-As antisite

The two sites are 6.58 Å apart in the perfect crystal. VASP printed this energy after each step of the relaxation, in eV, and then these last iterations.

```
   1 F= -.14500347E+04 E0= -.14500347E+04  d E =-.111486E-31
   1 F= -.14539851E+04 E0= -.14539851E+04  d E =-.145399E+04
   2 F= -.14541755E+04 E0= -.14541755E+04  d E =-.145418E+04
   3 F= -.14542379E+04 E0= -.14542379E+04  d E =-.145424E+04
   4 F= -.14544156E+04 E0= -.14544156E+04  d E =-.145442E+04
   5 F= -.14544797E+04 E0= -.14544797E+04  d E =-.145448E+04
   6 F= -.14545202E+04 E0= -.14545202E+04  d E =-.145452E+04
   7 F= -.14545611E+04 E0= -.14545611E+04  d E =-.145456E+04
   8 F= -.14545620E+04 E0= -.14545620E+04  d E =-.145456E+04
   9 F= -.14546013E+04 E0= -.14546013E+04  d E =-.145460E+04
  10 F= -.14545938E+04 E0= -.14545938E+04  d E =-.145459E+04
  11 F= -.14546304E+04 E0= -.14546304E+04  d E =-.145463E+04
  12 F= -.14546054E+04 E0= -.14546054E+04  d E =-.145461E+04
  13 F= -.14546466E+04 E0= -.14546466E+04  d E =-.145465E+04
  14 F= -.14546284E+04 E0= -.14546284E+04  d E =-.145463E+04
  15 F= -.14546491E+04 E0= -.14546491E+04  d E =-.145465E+04
  16 F= -.14546416E+04 E0= -.14546416E+04  d E =-.145464E+04
  17 F= -.14546508E+04 E0= -.14546508E+04  d E =-.145465E+04
  18 F= -.14546470E+04 E0= -.14546470E+04  d E =-.145465E+04
  19 F= -.14546512E+04 E0= -.14546512E+04  d E =-.145465E+04
   1 F= -.14546502E+04 E0= -.14546502E+04  d E =-.777081E-14

       N       E                     dE             d eps       ncg     rms          rms(c)
...
DAV:   5    -0.145465582381E+04    0.50772E-02   -0.45791E-02   936   0.492E-01    0.318E-01
DAV:   6    -0.145465273618E+04    0.30876E-02   -0.13013E-02  1072   0.284E-01    0.168E-01
DAV:   7    -0.145465128529E+04    0.14509E-02   -0.33465E-03   920   0.173E-01    0.951E-02
DAV:   8    -0.145465046104E+04    0.82424E-03   -0.21695E-03   928   0.155E-01    0.675E-02
DAV:   9    -0.145465025529E+04    0.20575E-03   -0.15445E-03   704   0.102E-01    0.649E-02
DAV:  10    -0.145465021015E+04    0.45141E-04   -0.38772E-04   448   0.644E-02
   1 F= -.14546502E+04 E0= -.14546502E+04  d E =-.777081E-14

  free  energy   TOTEN  =     -1454.65021015 eV
  energy  without entropy=    -1454.65021015  energy(sigma->0) =    -1454.65021015
```

With the other k-point the same atoms gave this.

```
   1 F= -.14546649E+04 E0= -.14546649E+04  d E =-.343046E-43
```

Among the native defects, the two relaxed states gave these values.

| State | E_defect − E_perfect (eV) | Far atoms' constant (V) | E_corr (eV) | E_f against the pure elements, at E_F = 0 (eV) |
|---|---|---|---|---|
| As-on-P antisite at 0 | −1.569 | 0.000 | 0.000 | 4.13 |
| P-on-As antisite at 0 | 1.630 | 0.000 | 0.000 | −4.07 |

The pair's cell lies −1454.6502 − (−1454.6999) = 0.050 eV from the perfect one, and its largest force ended at 0.095 eV/Å. The relaxation and the second sampling of k took 49 min of wall time on 16 CPU cores. Far apart the two are cheapest at charges 0 and 0, where they cost (−1.569) + (0.000) + (1.630) + (0.000) = 0.061 eV, counting each one's difference and its correction. Their binding energy is 0.061 − (0.050) = 0.01 ± 0.01 eV, where a positive value means that they attract. The error bar covers the k-points, the corrections and the three relaxations, and leaves out strain between images and the functional. An exchange adds and removes nothing, so the pair costs 0.05 eV under any conditions.

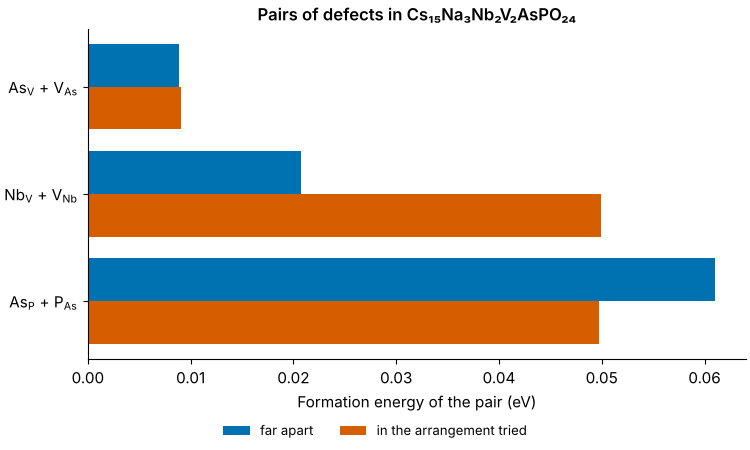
Each neutral pair's formation energy with its two defects far apart, and with the second on the nearest site of its kind to the first one's chosen site, which needn't be the closest pair in the crystal. The difference is their binding energy. A subscript is the site.

One arrangement of each pair was tried: the first defect on its chosen site, and the second on the nearest to that, which needn't be its own best. Another may bind more strongly.
